# Electron–phonon coupling and superconductivity: Fr3Pd5, polymorph S53

Fr3Pd5 is treated as an alloy, with no charges.

## Electron–phonon coupling and superconductivity of Fr3Pd5 in polymorph S53

Structure: S27 (P1), 16 atoms

Phonons scatter a metal's electrons between states at the Fermi level, and the strength λ of that scattering sets their extra mass and whether they pair. It is λ = N Σ ⟨|∂H/∂q|²⟩/ω², summed over the modes of a supercell, where N is its density of states for one spin, q is a mode's mass-weighted amplitude, and the mean is over pairs of states at the Fermi level.

The modes are sorted by frequency into groups. A group's modes are displaced together, each by A/ω with a random sign, so that the mean square change ΔH of the Hamiltonian is A² times the group's sum, apart from cross terms that average out over patterns of signs. A is set so that no atom moves by more than 0.04 Å. VASP calculates each arrangement forward and reversed. Its Hamiltonian is rebuilt among the states at rest within 2 eV of the Fermi level, from its levels and the overlaps of the smooth orbitals, and ΔH is half the difference of the two.

Gaussians stand for the Fermi surface, and their width is their standard deviation. S is the weighted sum of |ΔH|² over pairs of different states, and P their weight. Pairs that lie too close in wave vector for the supercell to tell apart have the rest of the weight, n² − P, where n is the mesh's own density of states. They take D, the variance of the states' own shifts. So the mean square is [S + (n² − P) D]/n², or S/P where P exceeds n².

The modes are those of the learned potential PET-MAD. The same runs correct their stiffness: r is DFT's restoring work on a group, −Σ F·u over the atoms' forces and displacements, over the potential's, which is A² for each mode. A group's coupling is then λ = N × mean square/(A² r), and its frequency is the potential's times √r.

### The density of states

The electron density of the primitive cell of 16 atoms was converged on a mesh of 5×3×3, in r²SCAN+rVV10:

```
ENCUT = 500
EDIFF = 1.6e-06
NBANDS = 132
ISMEAR = 0
SIGMA = 0.15
METAGGA = R2SCAN
LUSE_VDW = True
BPARAM = 11.95
CPARAM = 0.0093
ISYM = -1
```

```
       N       E                     dE             d eps       ncg     rms          rms(c)
DAV:   1    -0.581948315334E+03   -0.58195E+03   -0.42238E+00  8460   0.126E+01    0.375E+00
DAV:   2    -0.581925961738E+03    0.22354E-01   -0.19865E+00 11130   0.128E+01    0.267E+00
DAV:   3    -0.581850984939E+03    0.74977E-01   -0.62714E-01  9790   0.891E+00    0.162E+00
DAV:   4    -0.581841783589E+03    0.92014E-02   -0.14739E-01 10580   0.380E+00    0.133E+00
DAV:   5    -0.581838149514E+03    0.36341E-02   -0.43402E-02  9390   0.232E+00    0.565E-01
DAV:   6    -0.581838395504E+03   -0.24599E-03   -0.18970E-02 10810   0.161E+00    0.242E-01
DAV:   7    -0.581838047206E+03    0.34830E-03   -0.61316E-03 10600   0.873E-01    0.144E-01
DAV:   8    -0.581838141933E+03   -0.94727E-04   -0.17313E-03 11450   0.394E-01    0.992E-02
DAV:   9    -0.581838180163E+03   -0.38230E-04   -0.40429E-04 10775   0.203E-01    0.459E-02
DAV:  10    -0.581838182648E+03   -0.24854E-05   -0.11449E-04 10870   0.124E-01    0.240E-02
DAV:  11    -0.581838182423E+03    0.22513E-06   -0.33949E-05  9330   0.763E-02    0.144E-02
DAV:  12    -0.581838188684E+03   -0.62606E-05   -0.60434E-06  5260   0.214E-02    0.610E-03
DAV:  13    -0.581838189148E+03   -0.46353E-06   -0.18232E-06  3730   0.150E-02
   1 F= -.58183819E+03 E0= -.58179596E+03  d E =-.844492E-01
 E-fermi :   3.5677
```

With that density and the kinetic-energy density held, the levels were found again on a mesh of 10×5×5, where the electrons fill them to 3.5959 eV. That mesh gives:

| Gaussians' width (eV) | States per eV, spin and cell at the Fermi level |
| --- | --- |
| 0.05 | 5.6558 |
| 0.1 | 5.0931 |
| 0.15 | 4.6960 |
| 0.2 | 4.5422 |
| 0.3 | 4.5425 |

With Gaussians of 0.1 eV, from −1 to +1 eV about the Fermi level in steps of 0.05 eV, it is:

```
12.831 12.406 11.914 11.305 10.489 9.468 8.410 7.562 7.058 6.803 6.572 6.194 5.641 4.999 4.416 4.059 4.042 4.335 4.755 5.061 5.093 4.854 4.488 4.183 4.029 3.967 3.867 3.667 3.428 3.260 3.204 3.213 3.228 3.251 3.321 3.447 3.602 3.778 4.004 4.293 4.610
```

λ and the Sommerfeld coefficient take the density of states at 0.1 eV, 0.637 per eV and atom, the narrowest width that agrees within a tenth with the 0.588 of the carriers' calculation, which interpolates the bands and smears them as at 300 K. Their difference is taken as its error, which that choice keeps under a tenth.

### The main supercell, of 64 atoms

Its vectors are 14.13, 14.16 and 14.33 Å long. The potential's phonons, in THz, are:

```
0.42i 0.32i 0.32i 0.29i 0.15 0.15 0.18 0.23 0.36 0.38 0.39 0.39 0.42 0.44 0.44 0.50
0.58 0.58 0.61 0.64 0.64 0.64 0.69 0.73 0.73 0.74 0.75 0.76 0.79 0.80 0.80 0.85
0.85 0.88 0.90 0.95 0.95 0.99 1.00 1.00 1.05 1.06 1.07 1.08 1.10 1.10 1.13 1.14
1.19 1.20 1.22 1.23 1.23 1.23 1.26 1.31 1.31 1.36 1.40 1.45 1.45 1.50 1.50 1.52
1.58 1.62 1.62 1.75 1.76 1.78 1.78 1.84 1.84 1.85 1.85 1.92 1.92 1.92 1.94 2.00
2.00 2.11 2.13 2.16 2.22 2.22 2.22 2.23 2.26 2.26 2.35 2.35 2.41 2.47 2.55 2.56
2.57 2.57 2.62 2.73 2.73 2.74 2.74 2.76 2.80 2.83 2.87 2.87 2.91 2.93 2.94 2.95
2.97 2.99 2.99 3.06 3.17 3.21 3.21 3.21 3.21 3.53 3.53 3.64 3.65 3.65 3.65 3.68
3.68 3.79 3.88 3.88 3.90 3.92 3.93 3.93 4.00 4.00 4.04 4.04 4.29 4.35 4.38 4.54
4.54 4.64 4.65 4.69 4.69 4.69 4.84 4.92 5.06 5.08 5.30 5.32 5.62 5.63 5.63 5.64
5.87 5.87 5.94 5.94 6.03 6.04 6.14 6.14 6.17 6.23 6.23 6.47 6.49 6.51 6.54 6.54
6.54 6.54 6.72 6.72 6.78 6.80 6.81 6.89 6.89 7.04 7.06 7.06 7.42
```

| Group | Modes | From (THz) | To (THz) | Geometric mean (THz) | Share on Pd | Share on Fr |
| --- | --- | --- | --- | --- | --- | --- |
| 1 | 23 | 0.36 | 0.80 | 0.58 | 0.17 | 0.83 |
| 2 | 33 | 0.85 | 1.52 | 1.15 | 0.21 | 0.79 |
| 3 | 35 | 1.58 | 2.62 | 2.07 | 0.65 | 0.35 |
| 4 | 44 | 2.73 | 4.38 | 3.37 | 0.84 | 0.16 |
| 5 | 46 | 4.54 | 7.42 | 5.90 | 1.00 | 0.00 |

At rest, on a 2×2×3 mesh of 6 distinct wave vectors, VASP gave the lines below. Each batch of displaced runs had its own run at rest, so n and P can differ in their last digits from those shown.

```
       N       E                     dE             d eps       ncg     rms          rms(c)
DAV:   1    -0.233023452663E+04   -0.23302E+04   -0.19626E+01  9735   0.235E+01    0.140E+01
DAV:   2    -0.234167241507E+04   -0.11438E+02   -0.55640E+01 10890   0.473E+01    0.332E+01
DAV:   3    -0.232741337231E+04    0.14259E+02   -0.21460E+01  9975   0.268E+01    0.103E+01
DAV:   4    -0.232724511539E+04    0.16826E+00   -0.61082E+00 10980   0.803E+00    0.583E+00
DAV:   5    -0.232717818750E+04    0.66928E-01   -0.11275E+00 11715   0.366E+00    0.378E+00
DAV:   6    -0.232716064978E+04    0.17538E-01   -0.44638E-01 10170   0.414E+00    0.304E+00
DAV:   7    -0.232711339465E+04    0.47255E-01   -0.31075E-01 10455   0.340E+00    0.210E+00
DAV:   8    -0.232709814306E+04    0.15252E-01   -0.18676E-01 11280   0.237E+00    0.127E+00
DAV:   9    -0.232708943961E+04    0.87034E-02   -0.83731E-02 10125   0.175E+00    0.745E-01
DAV:  10    -0.232709040389E+04   -0.96428E-03   -0.33348E-02 11385   0.102E+00    0.543E-01
DAV:  11    -0.232709046791E+04   -0.64017E-04   -0.99869E-03 10170   0.676E-01    0.315E-01
DAV:  12    -0.232709039673E+04    0.71176E-04   -0.44501E-03 10080   0.512E-01    0.182E-01
DAV:  13    -0.232709035848E+04    0.38257E-04   -0.21612E-03 11145   0.278E-01    0.961E-02
DAV:  14    -0.232709032715E+04    0.31327E-04   -0.64916E-04 11085   0.150E-01    0.641E-02
DAV:  15    -0.232709029965E+04    0.27495E-04   -0.22519E-04  9780   0.835E-02    0.447E-02
DAV:  16    -0.232709027984E+04    0.19808E-04   -0.87017E-05  7935   0.609E-02    0.298E-02
DAV:  17    -0.232709026842E+04    0.11423E-04   -0.38087E-05  5430   0.392E-02    0.160E-02
DAV:  18    -0.232709026833E+04    0.93976E-07   -0.14721E-05  4125   0.257E-02
   1 F= -.23270903E+04 E0= -.23268567E+04  d E =-.467093E+00
 E-fermi :   3.6017
```

The root mean square force is 0.018 eV/Å. The levels within 0.45 eV of the Fermi level, measured from it, are:

```
(0.25, −0.25, −0.333): −0.387 −0.375 −0.333 −0.305 −0.292 −0.202 −0.142 −0.002 0.074 0.087 0.164 0.309 0.357 0.432
(0.25, −0.25, 0): −0.444 −0.367 −0.357 −0.244 −0.048 −0.015 0.001 0.046 0.056 0.076 0.100 0.129 0.256 0.266 0.312 0.315
(0.25, −0.25, 0.333): −0.446 −0.438 −0.405 −0.362 −0.354 −0.292 −0.206 −0.113 −0.018 −0.007 0.080 0.130 0.132 0.150 0.350 0.409
(0.25, 0.25, −0.333): −0.350 −0.230 −0.178 −0.097 −0.082 −0.064 −0.049 −0.023 0.027 0.060 0.064 0.185 0.307 0.350 0.378
(0.25, 0.25, 0): −0.413 −0.368 −0.335 −0.333 −0.330 −0.313 −0.238 −0.231 −0.217 −0.155 −0.075 −0.069 −0.001 0.014 0.068 0.124 0.235 0.312 0.435
(0.25, 0.25, 0.333): −0.427 −0.410 −0.349 −0.328 −0.302 −0.201 −0.169 −0.149 −0.130 −0.026 −0.019 0.014 0.131 0.167 0.272 0.289 0.344 0.353 0.421
```

With Gaussians of 0.15 eV this mesh has n = 19.3452 states per eV and spin, and its pairs of different states have the weight P = 347.0066 per eV².

As an example of the elements, these are the sizes in meV of pattern 2's ΔH among the levels nearest the Fermi level at (0.25, 0.25, −0.333), which lie at −0.064, −0.049, −0.023, 0.027, 0.060 and 0.064 eV:

```
Group 1
   0.20    0.12    0.31    0.49    0.10    1.09
   0.12    0.50    0.31    0.82    1.02    0.24
   0.31    0.31    0.05    0.13    1.24    0.48
   0.49    0.82    0.13    0.05    0.63    0.36
   0.10    1.02    1.24    0.63    0.25    0.10
   1.09    0.24    0.48    0.36    0.10    0.30
Group 2
   0.48    1.16    0.34    0.73    0.59    0.68
   1.16    1.16    0.07    0.37    0.62    0.66
   0.34    0.07    0.61    3.10    0.28    0.62
   0.73    0.37    3.10    0.01    0.12    0.69
   0.59    0.62    0.28    0.12    0.16    0.25
   0.68    0.66    0.62    0.69    0.25    0.39
Group 3
   4.70    1.57    0.95    1.98    0.70    1.79
   1.57    3.16    1.71    1.49    1.14    1.58
   0.95    1.71    3.36    4.10    3.69    1.71
   1.98    1.49    4.10    4.10    0.99    4.16
   0.70    1.14    3.69    0.99    1.06    3.63
   1.79    1.58    1.71    4.16    3.63    2.85
Group 4
   3.61    2.85    1.21    5.06    2.65    1.52
   2.85    0.52    3.58    1.09    0.44    2.15
   1.21    3.58    1.56    4.08    2.02    3.87
   5.06    1.09    4.08    2.17    1.72   10.82
   2.65    0.44    2.02    1.72    1.04    2.31
   1.52    2.15    3.87   10.82    2.31    0.46
Group 5
   4.21   11.66    1.53    0.16    4.06    2.55
  11.66    2.41    2.52    4.02    0.62    1.27
   1.53    2.52    1.00    0.65    3.32    5.36
   0.16    4.02    0.65    0.30    3.40    0.89
   4.06    0.62    3.32    3.40    2.21    9.71
   2.55    1.27    5.36    0.89    9.71    5.02
```

Pattern 2. VASP's last line for each group, forward and then reversed:

```
   1 F= -.23270885E+04 E0= -.23268549E+04  d E =-.467249E+00
   1 F= -.23270869E+04 E0= -.23268534E+04  d E =-.466912E+00
   1 F= -.23270819E+04 E0= -.23268483E+04  d E =-.467062E+00
   1 F= -.23270842E+04 E0= -.23268507E+04  d E =-.467109E+00
   1 F= -.23270653E+04 E0= -.23268313E+04  d E =-.467991E+00
   1 F= -.23270705E+04 E0= -.23268375E+04  d E =-.465916E+00
   1 F= -.23270307E+04 E0= -.23267986E+04  d E =-.464104E+00
   1 F= -.23270244E+04 E0= -.23267897E+04  d E =-.469432E+00
   1 F= -.23269961E+04 E0= -.23267630E+04  d E =-.466156E+00
   1 F= -.23269990E+04 E0= -.23267655E+04  d E =-.466848E+00
```

| Group | A² (meV) | DFT's work (meV) | S (meV²/eV²) | D (meV²) | Mean square (meV²) | Its λ |
| --- | --- | --- | --- | --- | --- | --- |
| 1 | 0.1975 | 5.92 | 260.450 | 0.274 | 0.716 | 0.0627 |
| 2 | 0.4958 | 13.73 | 360.013 | 0.900 | 1.027 | 0.0546 |
| 3 | 1.3585 | 44.25 | 1159.604 | 2.536 | 3.283 | 0.0510 |
| 4 | 2.9267 | 123.38 | 2931.974 | 9.354 | 8.515 | 0.0631 |
| 5 | 4.2197 | 180.29 | 6163.839 | 2.841 | 16.677 | 0.0860 |

Pattern 3. VASP's last line for each group, forward and then reversed:

```
   1 F= -.23270878E+04 E0= -.23268544E+04  d E =-.466873E+00
   1 F= -.23270886E+04 E0= -.23268550E+04  d E =-.467283E+00
   1 F= -.23270850E+04 E0= -.23268517E+04  d E =-.466775E+00
   1 F= -.23270851E+04 E0= -.23268515E+04  d E =-.467326E+00
   1 F= -.23270504E+04 E0= -.23268163E+04  d E =-.468058E+00
   1 F= -.23270587E+04 E0= -.23268256E+04  d E =-.466171E+00
   1 F= -.23270497E+04 E0= -.23268148E+04  d E =-.469805E+00
   1 F= -.23270600E+04 E0= -.23268281E+04  d E =-.463862E+00
   1 F= -.23269956E+04 E0= -.23267621E+04  d E =-.466960E+00
   1 F= -.23269960E+04 E0= -.23267627E+04  d E =-.466617E+00
```

| Group | A² (meV) | DFT's work (meV) | S (meV²/eV²) | D (meV²) | Mean square (meV²) | Its λ |
| --- | --- | --- | --- | --- | --- | --- |
| 1 | 0.1472 | 3.56 | 152.959 | 0.213 | 0.424 | 0.0499 |
| 2 | 0.4364 | 10.16 | 199.191 | 0.061 | 0.537 | 0.0324 |
| 3 | 2.0277 | 71.02 | 1829.167 | 7.095 | 5.404 | 0.0562 |
| 4 | 1.7208 | 69.71 | 1414.660 | 12.469 | 4.687 | 0.0591 |
| 5 | 4.3202 | 187.49 | 7119.551 | 0.282 | 19.045 | 0.0959 |

Here N = 4 × 5.0931 = 20.3725 per eV, which is kept at every width. Pattern 1 wasn't run to its end, and isn't used. Averaged over the patterns:

| Group | r | Frequency times √r (THz) | λ at 0.05 eV | λ at 0.1 eV | λ at 0.15 eV | λ at 0.2 eV | λ at 0.3 eV |
| --- | --- | --- | --- | --- | --- | --- | --- |
| 1 | 1.177 | 0.63 | 0.0561 | 0.0582 | 0.0563 | 0.0575 | 0.0602 |
| 2 | 0.772 | 1.01 | 0.0421 | 0.0437 | 0.0435 | 0.0441 | 0.0469 |
| 3 | 0.966 | 2.03 | 0.0549 | 0.0520 | 0.0536 | 0.0540 | 0.0530 |
| 4 | 0.939 | 3.27 | 0.0732 | 0.0638 | 0.0611 | 0.0591 | 0.0566 |
| 5 | 0.936 | 5.70 | 0.0769 | 0.0901 | 0.0910 | 0.0887 | 0.0821 |
| Sum |  |  | 0.3030 | 0.3079 | 0.3055 | 0.3035 | 0.2988 |

### The small supercell, of 32 atoms

Its vectors are 10.44, 10.86 and 11.53 Å long. The potential's phonons, in THz, are:

```
0.42i 0.37i 0.29i 0.28i 0.15 0.23 0.28 0.36 0.40 0.51 0.61 0.64 0.76 0.76 0.80 0.85
0.88 0.99 1.04 1.05 1.05 1.07 1.13 1.14 1.19 1.22 1.26 1.37 1.42 1.50 1.52 1.66
1.69 1.78 1.80 1.92 1.94 2.11 2.13 2.16 2.20 2.24 2.41 2.47 2.51 2.52 2.62 2.71
2.74 2.75 2.80 2.81 2.91 2.92 2.94 2.94 2.97 3.06 3.17 3.21 3.21 3.65 3.65 3.79
3.90 3.92 4.29 4.35 4.38 4.64 4.65 4.69 4.84 4.92 5.06 5.08 5.30 5.32 5.62 5.64
6.03 6.04 6.17 6.47 6.49 6.51 6.54 6.54 6.78 6.80 6.81 7.04 7.42
```

| Group | Modes | From (THz) | To (THz) | Geometric mean (THz) | Share on Pd | Share on Fr |
| --- | --- | --- | --- | --- | --- | --- |
| 1 | 6 | 0.28 | 0.64 | 0.45 | 0.19 | 0.81 |
| 2 | 16 | 0.76 | 1.37 | 1.02 | 0.15 | 0.85 |
| 3 | 14 | 1.42 | 2.24 | 1.84 | 0.55 | 0.45 |
| 4 | 24 | 2.41 | 3.92 | 2.99 | 0.77 | 0.23 |
| 5 | 27 | 4.29 | 7.42 | 5.64 | 1.00 | 0.00 |

At rest, on a 3×3×3 mesh of 14 distinct wave vectors, VASP gave the lines below. Each batch of displaced runs had its own run at rest, so n and P can differ in their last digits from those shown.

```
       N       E                     dE             d eps       ncg     rms          rms(c)
DAV:   1    -0.116404905851E+04   -0.11640E+04   -0.95409E+00 10650   0.159E+01    0.593E+00
DAV:   2    -0.116535564942E+04   -0.13066E+01   -0.18696E+01 12780   0.268E+01    0.113E+01
DAV:   3    -0.116341648675E+04    0.19392E+01   -0.53546E+00 12135   0.155E+01    0.376E+00
DAV:   4    -0.116351176003E+04   -0.95273E-01   -0.91128E-01 13290   0.403E+00    0.287E+00
DAV:   5    -0.116352086762E+04   -0.91076E-02   -0.12033E-01 11445   0.254E+00    0.218E+00
DAV:   6    -0.116352864325E+04   -0.77756E-02   -0.25630E-01 12375   0.347E+00    0.173E+00
DAV:   7    -0.116350305258E+04    0.25591E-01   -0.16077E-01 13140   0.261E+00    0.634E-01
DAV:   8    -0.116350312497E+04   -0.72395E-04   -0.30159E-02 13935   0.102E+00    0.399E-01
DAV:   9    -0.116350220958E+04    0.91540E-03   -0.72471E-03 12825   0.716E-01    0.287E-01
DAV:  10    -0.116350219287E+04    0.16705E-04   -0.29471E-03 13845   0.351E-01    0.201E-01
DAV:  11    -0.116350214852E+04    0.44350E-04   -0.12428E-03 12600   0.270E-01    0.100E-01
DAV:  12    -0.116350219684E+04   -0.48318E-04   -0.34424E-04 12630   0.147E-01    0.430E-02
DAV:  13    -0.116350221105E+04   -0.14206E-04   -0.12390E-04 12330   0.101E-01    0.269E-02
DAV:  14    -0.116350221489E+04   -0.38406E-05   -0.51075E-05  9945   0.662E-02    0.164E-02
DAV:  15    -0.116350221466E+04    0.22243E-06   -0.84815E-06  5025   0.287E-02
   1 F= -.11635022E+04 E0= -.11633908E+04  d E =-.222881E+00
 E-fermi :   3.5952
```

The root mean square force is 0.012 eV/Å. The levels within 0.45 eV of the Fermi level, measured from it, are:

```
Γ: −0.407 −0.366 −0.298 0.060 0.075 0.248 0.252 0.416 0.438
(0, 0, 0.333): −0.440 −0.203 0.008 0.174 0.280 0.302 0.331
(0, 0.333, −0.333): −0.410 −0.174 0.013 0.088 0.278 0.309
(0, 0.333, 0): −0.402 −0.366 0.061 0.074 0.363 0.380 0.418
(0, 0.333, 0.333): −0.372 −0.092 0.051 0.160 0.278 0.310 0.428
(0.333, −0.333, −0.333): −0.403 −0.248 −0.116 −0.099 −0.068 0.090 0.182 0.283
(0.333, −0.333, 0): −0.373 −0.361 −0.339 −0.231 −0.063 0.187 0.210
(0.333, −0.333, 0.333): −0.169 −0.083 −0.009 0.025 0.040 0.056 0.110 0.236 0.408
(0.333, 0, −0.333): −0.272 −0.246 −0.184 −0.129 −0.072 0.019 0.150 0.350
(0.333, 0, 0): −0.437 −0.392 −0.334 −0.241 −0.218 −0.174 0.147 0.212 0.231
(0.333, 0, 0.333): −0.197 −0.106 −0.056 −0.020 0.002 0.025 0.158 0.272 0.304 0.304 0.351
(0.333, 0.333, −0.333): −0.446 −0.352 −0.248 −0.171 −0.121 −0.072 0.101 0.155 0.408
(0.333, 0.333, 0): −0.408 −0.378 −0.322 −0.240 −0.191 −0.170 0.119 0.212 0.220
(0.333, 0.333, 0.333): −0.207 −0.133 −0.109 −0.045 −0.001 0.040 0.098 0.246 0.330 0.362
```

With Gaussians of 0.15 eV this mesh has n = 9.7531 states per eV and spin, and its pairs of different states have the weight P = 92.5297 per eV².

As an example of the elements, these are the sizes in meV of pattern 1's ΔH among the levels nearest the Fermi level at (0.333, −0.333, 0.333), which lie at −0.083, −0.009, 0.025, 0.040, 0.056 and 0.110 eV:

```
Group 1
   0.20    1.03    0.62    3.19    0.58    0.64
   1.03    1.10    5.54    0.61    2.91    1.52
   0.62    5.54    0.62    2.30    0.34    0.64
   3.19    0.61    2.30    1.23    0.79    2.14
   0.58    2.91    0.34    0.79    1.10    0.57
   0.64    1.52    0.64    2.14    0.57    0.11
Group 2
   0.50    0.44    0.32    1.13    0.17    0.48
   0.44    0.20    0.94    0.11    1.28    1.49
   0.32    0.94    0.82    2.32    0.78    0.09
   1.13    0.11    2.32    0.23    0.07    1.10
   0.17    1.28    0.78    0.07    0.30    1.42
   0.48    1.49    0.09    1.10    1.42    0.15
Group 3
   2.75    0.32    0.66    2.23    1.48    1.23
   0.32    0.63    3.40    3.24    0.58    0.50
   0.66    3.40    2.76    4.05    0.72    3.18
   2.23    3.24    4.05    1.83    4.71    2.33
   1.48    0.58    0.72    4.71    1.41    2.06
   1.23    0.50    3.18    2.33    2.06    4.83
Group 4
   1.89    0.89    1.22    0.87    2.91    3.81
   0.89    0.89    1.16    3.54    1.34    1.95
   1.22    1.16    2.00    1.66    0.74    2.02
   0.87    3.54    1.66   10.74    5.86    4.05
   2.91    1.34    0.74    5.86    2.36    1.73
   3.81    1.95    2.02    4.05    1.73    0.41
Group 5
   0.71    2.96    7.72    6.73    6.30    5.34
   2.96    0.09    1.76    1.42    2.74    2.99
   7.72    1.76    1.61    4.72    8.64    2.70
   6.73    1.42    4.72    0.43    4.97    6.56
   6.30    2.74    8.64    4.97    1.61    0.32
   5.34    2.99    2.70    6.56    0.32    0.42
```

Pattern 1. VASP's last line for each group, forward and then reversed:

```
   1 F= -.11634998E+04 E0= -.11633884E+04  d E =-.222797E+00
   1 F= -.11635006E+04 E0= -.11633891E+04  d E =-.222942E+00
   1 F= -.11635007E+04 E0= -.11633892E+04  d E =-.222946E+00
   1 F= -.11634991E+04 E0= -.11633877E+04  d E =-.222842E+00
   1 F= -.11634895E+04 E0= -.11633780E+04  d E =-.222971E+00
   1 F= -.11634905E+04 E0= -.11633791E+04  d E =-.222967E+00
   1 F= -.11634792E+04 E0= -.11633670E+04  d E =-.224268E+00
   1 F= -.11634751E+04 E0= -.11633643E+04  d E =-.221524E+00
   1 F= -.11634643E+04 E0= -.11633532E+04  d E =-.222365E+00
   1 F= -.11634650E+04 E0= -.11633536E+04  d E =-.222635E+00
```

| Group | A² (meV) | DFT's work (meV) | S (meV²/eV²) | D (meV²) | Mean square (meV²) | Its λ |
| --- | --- | --- | --- | --- | --- | --- |
| 1 | 0.3254 | 4.21 | 294.463 | 0.704 | 3.115 | 0.0423 |
| 2 | 0.3718 | 4.54 | 179.433 | 0.488 | 1.900 | 0.0684 |
| 3 | 1.8742 | 22.98 | 751.557 | 5.120 | 8.041 | 0.0455 |
| 4 | 2.1751 | 51.92 | 1285.885 | 25.193 | 14.205 | 0.0680 |
| 5 | 2.8792 | 75.38 | 1930.462 | 3.322 | 20.385 | 0.0745 |

Pattern 2. VASP's last line for each group, forward and then reversed:

```
   1 F= -.11635008E+04 E0= -.11633893E+04  d E =-.222933E+00
   1 F= -.11635004E+04 E0= -.11633890E+04  d E =-.222813E+00
   1 F= -.11635003E+04 E0= -.11633889E+04  d E =-.222856E+00
   1 F= -.11634995E+04 E0= -.11633880E+04  d E =-.222907E+00
   1 F= -.11634898E+04 E0= -.11633783E+04  d E =-.222983E+00
   1 F= -.11634926E+04 E0= -.11633811E+04  d E =-.222903E+00
   1 F= -.11634702E+04 E0= -.11633577E+04  d E =-.225001E+00
   1 F= -.11634731E+04 E0= -.11633627E+04  d E =-.220927E+00
   1 F= -.11634207E+04 E0= -.11633097E+04  d E =-.221885E+00
   1 F= -.11634242E+04 E0= -.11633131E+04  d E =-.222245E+00
```

| Group | A² (meV) | DFT's work (meV) | S (meV²/eV²) | D (meV²) | Mean square (meV²) | Its λ |
| --- | --- | --- | --- | --- | --- | --- |
| 1 | 0.2385 | 3.41 | 192.589 | 0.616 | 2.041 | 0.0379 |
| 2 | 0.4255 | 4.58 | 99.770 | 0.175 | 1.054 | 0.0332 |
| 3 | 1.6505 | 22.95 | 660.823 | 2.235 | 7.008 | 0.0450 |
| 4 | 2.6378 | 61.14 | 1414.734 | 39.704 | 15.955 | 0.0630 |
| 5 | 6.1938 | 159.93 | 4042.840 | 12.380 | 42.839 | 0.0728 |

Pattern 3. VASP's last line for each group, forward and then reversed:

```
   1 F= -.11635005E+04 E0= -.11633890E+04  d E =-.222973E+00
   1 F= -.11634997E+04 E0= -.11633882E+04  d E =-.222830E+00
   1 F= -.11634985E+04 E0= -.11633872E+04  d E =-.222655E+00
   1 F= -.11634993E+04 E0= -.11633877E+04  d E =-.223106E+00
   1 F= -.11634908E+04 E0= -.11633792E+04  d E =-.223275E+00
   1 F= -.11634922E+04 E0= -.11633808E+04  d E =-.222709E+00
   1 F= -.11634612E+04 E0= -.11633490E+04  d E =-.224431E+00
   1 F= -.11634695E+04 E0= -.11633589E+04  d E =-.221218E+00
   1 F= -.11634326E+04 E0= -.11633212E+04  d E =-.222660E+00
   1 F= -.11634273E+04 E0= -.11633162E+04  d E =-.222178E+00
```

| Group | A² (meV) | DFT's work (meV) | S (meV²/eV²) | D (meV²) | Mean square (meV²) | Its λ |
| --- | --- | --- | --- | --- | --- | --- |
| 1 | 0.3524 | 5.01 | 302.159 | 0.753 | 3.197 | 0.0401 |
| 2 | 0.5034 | 6.81 | 170.386 | 1.395 | 1.829 | 0.0487 |
| 3 | 1.6180 | 22.95 | 546.364 | 1.901 | 5.796 | 0.0380 |
| 4 | 3.2113 | 75.11 | 1987.237 | 15.638 | 21.318 | 0.0691 |
| 5 | 5.5176 | 145.45 | 3189.335 | 13.370 | 33.893 | 0.0647 |

Here N = 2 × 5.0931 = 10.1863 per eV, which is kept at every width. Averaged over the patterns:

| Group | r | Frequency times √r (THz) | λ at 0.05 eV | λ at 0.1 eV | λ at 0.15 eV | λ at 0.2 eV | λ at 0.3 eV |
| --- | --- | --- | --- | --- | --- | --- | --- |
| 1 | 2.303 | 0.68 | 0.0491 | 0.0408 | 0.0401 | 0.0393 | 0.0377 |
| 2 | 0.761 | 0.89 | 0.0414 | 0.0488 | 0.0501 | 0.0496 | 0.0497 |
| 3 | 0.961 | 1.81 | 0.0328 | 0.0405 | 0.0428 | 0.0427 | 0.0421 |
| 4 | 0.978 | 2.96 | 0.0396 | 0.0661 | 0.0667 | 0.0649 | 0.0620 |
| 5 | 0.967 | 5.55 | 0.0925 | 0.0776 | 0.0707 | 0.0698 | 0.0712 |
| Sum |  |  | 0.2553 | 0.2739 | 0.2704 | 0.2664 | 0.2626 |

### The coupling and the temperature

| Gaussians' width (eV) | States per eV and atom at the Fermi level | λ in 64 atoms, at a fixed density of states | λ in 32 atoms, at a fixed density of states |
| --- | --- | --- | --- |
| 0.05 | 0.7070 | 0.303 | 0.255 |
| 0.1 | 0.6366 | 0.308 | 0.274 |
| 0.15 | 0.5870 | 0.306 | 0.270 |
| 0.2 | 0.5678 | 0.303 | 0.266 |
| 0.3 | 0.5678 | 0.299 | 0.263 |

The main supercell's patterns give 0.317 and 0.294 at 0.15 eV, and their mean is λ = 0.306. Each group's standard deviation over the patterns, as a share of its mean and pooled over the supercells, is 0.10, 0.36, 0.09, 0.05 and 0.08. Times its part of λ and over √2, these give 0.0041, 0.0109, 0.0034, 0.0021 and 0.0049, which in quadrature are the sampling error. The other errors are the difference from the smaller supercell, the average's largest change over the widths at which its mesh keeps half its density of states, and the density of states' error, given above:

| Sampling | Difference from the smaller cell, its sampling included | Gaussians' width in the average | In the density of states | In quadrature |
| --- | --- | --- | --- | --- |
| 0.013 | 0.035 | 0.007 | 0.023 | 0.045 |

At 47.99 K for each THz the groups' frequencies are 30, 48, 98, 157 and 274 K. Weighted by their parts of λ, their logarithmic mean is ω_log = 106 K and their root mean square is ω₂ = 172 K.

Allen and Dynes's formula is Tc = f₁ f₂ (ω_log/1.2) exp[−1.04 (1 + λ)/(λ − μ* (1 + 0.62 λ))], with f₁ = [1 + (λ/(2.46 (1 + 3.8 μ*)))^(3/2)]^(1/3) and f₂ = 1 + (ω₂/ω_log − 1) λ²/(λ² + (1.82 (1 + 6.3 μ*) ω₂/ω_log)²). It is zero where the denominator isn't positive. For μ* = 0.1 the denominator is 0.187, f₁ = 1.009 and f₂ = 1.002. In K, at λ and at the two ends of its bar:

| Coulomb repulsion μ*, a setting | At λ = 0.31 | At λ = 0.26 | At λ = 0.35 |
| --- | --- | --- | --- |
| 0 | 1.1 | 0.59 | 1.6 |
| 0.1 | 0.06 | 0.01 | 0.19 |
| 0.13 | 0.01 | under 0.01 | 0.06 |
| 0.16 | under 0.01 | under 0.01 | 0.01 |

The electrons' heat capacity is γT, with γ = (π²k²/3) × 0.6366 per eV and atom × (1 + λ) = 1.959 mJ/K² for a mole of atoms.

The density's relative error, 0.076, moves both factors, and λ's other errors come to 0.038, so γ's bar is 1.501 × √(0.038² + [0.076 × (1 + 2λ)]²) = 0.192 mJ/K². The smaller supercell has ω_log = 100 K.

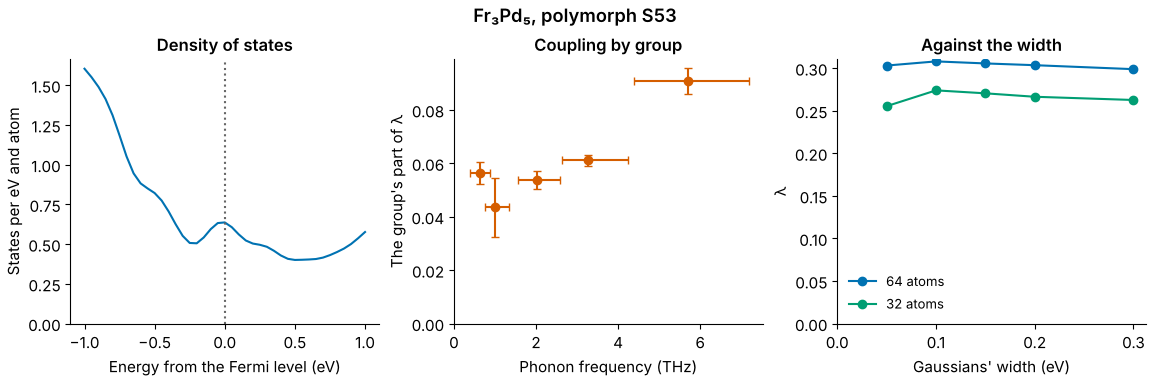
The density of states of both spins, with Gaussians of 0.1 eV (left). Each group of phonons' part of the coupling λ in the main supercell, with its range of frequencies and its sampling error (middle). The whole of λ against the width of the Gaussians that stand for the Fermi surface, at a fixed density of states (right).

### Limits

The main supercell holds 4 of the phonons' wave vectors, and the smaller one 2. In the smaller one, pairs of different states have 97% of the weight, against 93% in the main one, and the states' own shifts stand in for the rest.

The Coulomb repulsion μ* wasn't calculated, so the temperature is given for several settings, and always with the same mean phonon.

Every mode takes its group's mean correction to the stiffness, though the coupling itself softens the modes that couple most. Using the mean therefore tends to underestimate λ, which no bar covers.

The theory is isotropic and harmonic. Spin polarisation, spin fluctuations and spin–orbit coupling are left out, and no bar covers those or the functional's error.

Relaxed in PET-MAD the atoms moved by up to 0.18 Å, so its curvatures were taken at DFT's positions.

Modes that are imaginary or under 0.25 THz in PET-MAD, which need not be so in DFT, are left out: 8 of the supercell's 189.

### Wall time and hardware

Phonons by finite displacements in PET-MAD, supercells of 64 and 32 atoms: 50 s of wall time on 16 virtual x86-64 CPUs (AMD EPYC), loading included
VASP, r²SCAN+rVV10, 16 atoms on 125 wave vectors: 744 s of wall time on 60 virtual x86-64 CPUs
VASP, r²SCAN+rVV10, displaced supercell of 64 atoms on 6 wave vectors: a median of 2532 s of wall time each over 20 runs, on 60 virtual x86-64 CPUs
VASP, r²SCAN+rVV10, displaced supercell of 32 atoms on 14 wave vectors: a median of 534 s of wall time each over 30 runs, on 60 virtual x86-64 CPUs
